# Adsorption of small molecules: Lu9Nb2Tl, polymorph F3

Lu9Nb2Tl is treated as an alloy, with no charges.

## Set-up

The slabs are cut from F3-1, the ordering of polymorph F3 that stands for the most weight at 300 K, 77%. Its indices are those of the surface energies.

The adsorption energy is E = E_both − E_slab − E_molecule, which is negative where the molecule binds. It bears on how the crystal takes to air, and on its use as a sensor or a catalyst.

The face is (001), on its best cut. It is the upper side of the (001) slab, whose other side differs and isn't searched. It is in a slab of 192 atoms whose surface cell is 9.58 by 9.58 Å at 90.0°, with one molecule in it. The sites are searched in PET-MAD, an open machine-learned potential trained on r²SCAN, with the D3 dispersion correction added. In each try the molecule is turned at random, lowered at a random place until it touches, and relaxed together with 16 of the slab's atoms. Those over 4 Å under the top are held. Water is also started split, as OH and H. A molecule counts as split if its own bonds have changed. After each try the molecule is taken away and the face relaxed again. If that lies over 0.05 eV under the clean face, the molecule has also set off a change of the face, and E_slab is the changed face's energy. A try doesn't count if it gains over 6 eV, if it only swaps an H with the slab, or if the molecule or a piece of it ends over 4.5 Å from the slab.

## The search

PET-MAD returned −1136.5078 eV for the clean slab, and the following for the molecules alone.

| Molecule | Energy (eV) | Bonds (Å) |
| --- | --- | --- |
| H₂O | −15.3019 | O–H 0.96, O–H 0.96 |
| CO₂ | −24.7570 | C–O 1.16, C–O 1.16 |
| CO | −16.0395 | O–C 1.13 |
| NH₃ | −20.7768 | N–H 1.01, N–H 1.01, N–H 1.01 |

### H₂O

The contacts are the shortest distance from each of the molecule's elements to the slab, and name the molecule's atom first. The height is its mean above the face's outermost atom.

| Started | Ended | Energy (eV) | E_slab (eV) | Adsorption energy (eV) | Its bonds (Å) | Closest contacts (Å) | Height (Å) | Face's largest move (Å) | Counts |
| --- | --- | --- | --- | --- | --- | --- | --- | --- | --- |
| split | split | −1154.0053 | −1136.5078 | −2.196 | O–H 0.95 | O–Lu 1.96, H–Lu 2.06 | 1.60 | 1.00 | yes |
| split | split | −1153.9565 | −1136.5078 | −2.147 | O–H 0.95 | H–Lu 1.91, O–Lu 1.95 | 2.23 | 0.32 | yes |
| split | split | −1153.9492 | −1136.5078 | −2.140 | O–H 0.95 | H–Lu 1.92, O–Lu 1.95 | 2.22 | 0.32 | yes |
| split | split | −1153.7858 | −1136.5078 | −1.976 | O–H 0.95 | O–Lu 1.96, H–Tl 2.03 | 1.89 | 0.36 | yes |
| split | split | −1153.7589 | −1136.5078 | −1.949 | O–H 0.95 | O–Lu 1.95, H–Tl 2.03 | 1.90 | 0.32 | yes |
| split | split | −1153.7551 | −1136.5078 | −1.945 | O–H 0.95 | O–Lu 1.95, H–Tl 2.05 | 1.91 | 0.32 | yes |
| whole | whole | −1153.0818 | −1136.5078 | −1.272 | O–H 0.98, O–H 0.98 | O–Lu 2.28, H–Lu 2.70 | 1.97 | 0.19 | yes |
| split | whole | −1153.0817 | −1136.5078 | −1.272 | O–H 0.98, O–H 0.98 | O–Lu 2.28, H–Lu 2.69 | 1.98 | 0.21 | yes |
| whole | whole | −1153.0812 | −1136.5078 | −1.271 | O–H 0.98, O–H 0.98 | O–Lu 2.28, H–Lu 2.69 | 1.98 | 0.20 | yes |
| whole | whole | −1153.0804 | −1136.5078 | −1.271 | O–H 0.98, O–H 0.98 | O–Lu 2.29, H–Lu 2.71 | 1.98 | 0.21 | yes |
| whole | whole | −1153.0786 | −1136.5078 | −1.269 | O–H 0.98, O–H 0.98 | O–Lu 2.28, H–Lu 2.71 | 1.98 | 0.19 | yes |
| whole | whole | −1153.0768 | −1136.5078 | −1.267 | O–H 0.98, O–H 0.98 | O–Lu 2.28, H–Lu 2.71 | 1.97 | 0.23 | yes |
| whole | whole | −1153.0735 | −1136.5078 | −1.264 | O–H 0.98, O–H 0.98 | O–Lu 2.29, H–Lu 2.71 | 2.00 | 0.18 | yes |
| whole | whole | −1153.0724 | −1136.5078 | −1.263 | O–H 0.98, O–H 0.98 | O–Lu 2.28, H–Lu 2.71 | 2.00 | 0.19 | yes |

### CO₂

| Started | Ended | Energy (eV) | E_slab (eV) | Adsorption energy (eV) | Its bonds (Å) | Closest contacts (Å) | Height (Å) | Face's largest move (Å) | Counts |
| --- | --- | --- | --- | --- | --- | --- | --- | --- | --- |
| whole | whole | −1163.9008 | −1136.5078 | −2.636 | C–O 1.27, C–O 1.27 | O–Lu 2.17, C–Lu 2.38 | 1.82 | 0.59 | yes, though still falling |
| whole | whole | −1163.8498 | −1136.5078 | −2.585 | C–O 1.28, C–O 1.28 | O–Lu 2.12, C–Lu 2.51 | 1.54 | 0.27 | yes |
| whole | whole | −1163.8183 | −1136.5078 | −2.553 | C–O 1.28, C–O 1.28 | O–Lu 2.12, C–Tl 2.36 | 1.42 | 0.26 | yes |
| whole | whole | −1161.9300 | −1136.5078 | −0.665 | C–O 1.15, C–O 1.20 | O–Lu 2.30, C–Lu 2.98 | 2.64 | 0.13 | yes, though still falling |
| whole | whole | −1161.9177 | −1136.5078 | −0.653 | C–O 1.15, C–O 1.18 | O–Lu 2.35, C–Lu 3.14 | 2.78 | 0.13 | yes |
| whole | whole | −1161.9140 | −1136.5078 | −0.649 | C–O 1.15, C–O 1.18 | O–Lu 2.37, C–Lu 3.19 | 3.02 | 0.06 | yes |
| whole | whole | −1161.5526 | −1136.5078 | −0.288 | C–O 1.16, C–O 1.16 | C–Lu 3.79, O–Lu 3.90 | 3.45 | 0.06 | yes |

### CO

| Started | Ended | Energy (eV) | E_slab (eV) | Adsorption energy (eV) | Its bonds (Å) | Closest contacts (Å) | Height (Å) | Face's largest move (Å) | Counts |
| --- | --- | --- | --- | --- | --- | --- | --- | --- | --- |
| whole | whole | −1154.3629 | −1136.5078 | −1.816 | O–C 1.25 | O–Lu 2.13, C–Lu 2.23 | 1.27 | 0.33 | yes |
| whole | whole | −1154.3566 | −1136.5078 | −1.809 | O–C 1.25 | O–Lu 2.14, C–Lu 2.24 | 1.30 | 0.33 | yes |
| whole | whole | −1154.3516 | −1136.5078 | −1.804 | O–C 1.25 | O–Lu 2.13, C–Lu 2.24 | 1.28 | 0.34 | yes |
| whole | whole | −1153.6690 | −1136.5078 | −1.122 | O–C 1.17 | C–Lu 2.32, O–Lu 3.36 | 2.03 | 0.18 | yes, though still falling |
| whole | whole | −1153.6596 | −1136.5078 | −1.112 | O–C 1.16 | C–Lu 2.34, O–Lu 3.49 | 2.13 | 0.09 | yes, though still falling |
| whole | whole | −1152.9970 | −1136.5078 | −0.450 | O–C 1.20 | O–Lu 2.26, C–Lu 2.75 | 2.07 | 0.12 | yes, though still falling |
| whole | whole | −1152.9456 | −1136.5078 | −0.398 | O–C 1.17 | O–Lu 2.33, C–Lu 3.08 | 2.25 | 0.12 | yes |

### NH₃

| Started | Ended | Energy (eV) | E_slab (eV) | Adsorption energy (eV) | Its bonds (Å) | Closest contacts (Å) | Height (Å) | Face's largest move (Å) | Counts |
| --- | --- | --- | --- | --- | --- | --- | --- | --- | --- |
| whole | whole | −1158.7125 | −1136.5078 | −1.428 | N–H 1.01, N–H 1.02, N–H 1.02 | N–Lu 2.39, H–Lu 2.82 | 2.43 | 0.15 | yes |
| whole | whole | −1158.6916 | −1136.5078 | −1.407 | N–H 1.01, N–H 1.02, N–H 1.02 | N–Lu 2.40, H–Lu 2.83 | 2.46 | 0.13 | yes |
| whole | whole | −1158.6854 | −1136.5078 | −1.401 | N–H 1.01, N–H 1.02, N–H 1.02 | N–Lu 2.39, H–Lu 2.83 | 2.54 | 0.10 | yes |
| whole | whole | −1158.6808 | −1136.5078 | −1.396 | N–H 1.02, N–H 1.02, N–H 1.02 | N–Lu 2.40, H–Lu 2.84 | 2.56 | 0.10 | yes |
| whole | whole | −1158.6789 | −1136.5078 | −1.394 | N–H 1.02, N–H 1.02, N–H 1.02 | N–Lu 2.39, H–Lu 2.79 | 2.45 | 0.13 | yes |
| whole | whole | −1158.6716 | −1136.5078 | −1.387 | N–H 1.02, N–H 1.02, N–H 1.02 | N–Lu 2.39, H–Lu 2.88 | 2.62 | 0.05 | yes |
| whole | whole | −1158.6658 | −1136.5078 | −1.381 | N–H 1.02, N–H 1.02, N–H 1.02 | N–Lu 2.39, H–Lu 2.89 | 2.61 | 0.06 | yes |

For the most strongly bound try, CO₂, E = −1163.9008 − (−1136.5078) − (−24.7570) = −2.636 eV. The whole search took 11 minutes on a machine with 60 CPU cores.

## Result

| Molecule | PET-MAD (eV) | Closest contacts (Å) |
| --- | --- | --- |
| CO₂ | −2.64 or lower | O–Lu 2.17, C–Lu 2.38 |
| H₂O, split | −2.20 | O–Lu 1.96, H–Lu 2.06 |
| CO | −1.82 | O–Lu 2.13, C–Lu 2.23 |
| NH₃ | −1.43 | N–Lu 2.39, H–Lu 2.82 |
| H₂O | −1.27 | O–Lu 2.28, H–Lu 2.70 |

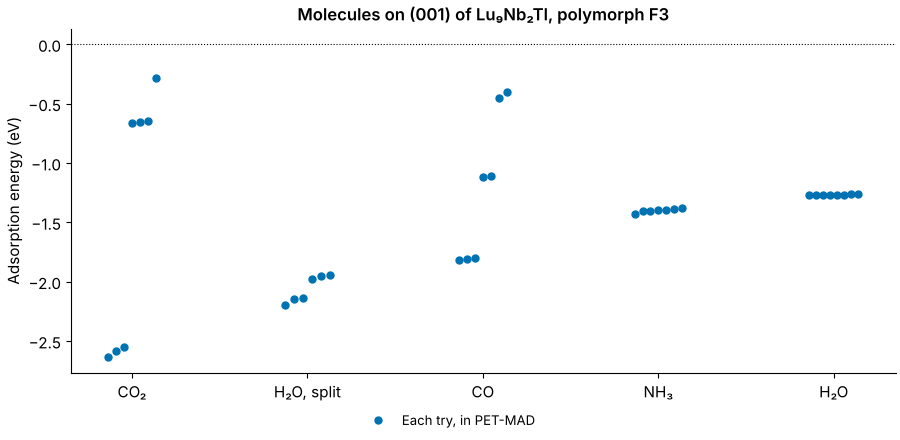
The adsorption energy at the end of each try that counts. Below zero the molecule is bound.

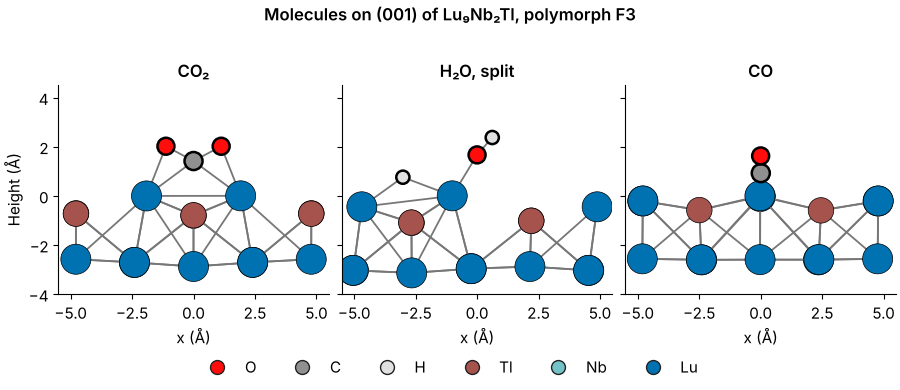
The geometries of the most strongly bound molecules in PET-MAD, seen along y, with a slice of the slab 7.2 Å deep. The molecule's atoms have heavy outlines and are drawn in front, and heights are from the face's outermost atom, which can lie outside the slice.

## Limits

These are static energies at 0 K for one molecule in each cell, with no zero-point energy or entropy. No barrier to splitting was calculated, and a search from random starts can miss the lowest site. Molecules with a spin, such as O₂, were left out, as PET-MAD has none. The lowest try of CO₂ hadn't finished relaxing, so its energy is an upper bound in PET-MAD. Spin–orbit coupling is left out, though it is strong in Tl. No try has a value in DFT, so these have no error bar.

## Warnings and later runs

These are from the report's output for this calculation, and apply here too.

PET-MAD usually overbinds CO₂. On other faces, DFT bound it more weakly in 95% of 257 checks, by a median of 0.15 eV, or 28%.
